# Thermal conductivity of the lattice: ThMn3Re2, polymorph F3

ThMn3Re2 is treated as an alloy, with no charges.

The potential here is PET-OMat (pet-omat-s v1.0.0), an open one that learned PBE and covers these elements. It has no spin–orbit coupling, and no bar covers that. Th is given a mass of 232.04, and the heat and damage of radioactive decay are left out.

Phonons carry heat in two ways. Each mode travels as a particle until it is scattered, which gives κ = Σ c·v·v·τ/V from its heat capacity c, group velocity v and lifetime τ. Where branches lie closer together than their widths, heat also passes between them like a wave. That second part, the coherence, comes from the terms of the Green–Kubo formula that join two different branches at one wave vector, each weighted by a Lorentzian of their difference in frequency with the sum of their widths. It is negligible in simple crystals, but its share grows with temperature, and it can dominate in large or soft cells. Both need the modes' widths, and so the cubic part of the energy.

Polymorph F3 is an ensemble of orderings. The values are for ordering F3-1 (P1, 36 atoms) and ordering F3-3 (Cm, 36 atoms), which stand for 89% and 11% of its weight at 300 K, each for itself and for any uncalculated orderings that are assigned to it. Its values are their averages with those weights, scaled to add up to one, at every temperature, and a spread is their weighted standard deviation. Each is a periodic ordering, so disorder within a crystal isn't included.

## Ordering F3-1

The structure (36 atoms in the primitive cell) is at rest in the potential, and its harmonic constants come from a supercell of 360 atoms.

### How anharmonic it is

Six supercells were drawn at each temperature from the harmonic phonons' own distribution of displacements, with zero-point motion and without modes under 0.3 THz. The measure is the rms of the force that the harmonic constants miss, over the rms of the whole force. Perturbation theory is taken here to be rough where that passes 0.4.

| T (K) | All atoms | Mn | Re | Th |
| --- | --- | --- | --- | --- |
| 100 | 0.122 | 0.113 | 0.130 | 0.153 |
| 300 | 0.179 | 0.162 | 0.189 | 0.228 |
| 600 | 0.252 | 0.243 | 0.253 | 0.298 |

### Third-order force constants

Each atom of the primitive cell was moved by ±0.03 Å along each axis, together with each atom within 5.62 Å of it, in a supercell of 144 atoms. That took 67,032 supercells. From the force F on a third atom, Φ = −[F(+,+) − F(+,−) − F(−,+) + F(−,−)]/(4h²), where h is the step. The constants were kept for the 54,978 ordered sets of three atoms, the first in the primitive cell, that all lie within that range of one another. They should not depend on the order of the three, and averaging over the orders changed them by 2.93%. They should also sum to zero over any one atom, since moving the whole crystal costs nothing. The cut-off breaks that rule slightly, and restoring it changed them by 5.87%.

### Widths

A mode decays into two others, or merges with one, at a rate given by the golden rule, and its width is that rate over 2π. The sum runs over a mesh of 135 wave vectors, of which 68 are distinct, with tetrahedra for the conservation of energy. Natural isotopes add a width that doesn't depend on temperature. Widths here are full widths in THz, and a lifetime is τ = 1/(2π × width). These are the optical modes at Γ. The rule fails for a mode that is wider than its frequency, and overstates the isotopes' width in a flat branch.

| Mode | THz | Width at 100 K | 300 K | 600 K | From isotopes | Lifetime at 300 K (ps) |
| --- | --- | --- | --- | --- | --- | --- |
| 4 | 1.00 | 0.0133 | 0.0453 | 0.0917 | 0.0000 | 3.52 |
| 5 | 1.15 | 0.0118 | 0.0394 | 0.0796 | 0.0000 | 4.04 |
| 6 | 1.30 | 0.0044 | 0.0152 | 0.0307 | 0.0000 | 10.5 |
| 7 | 1.39 | 0.0036 | 0.0126 | 0.0257 | 0.0000 | 12.6 |
| 8 | 1.52 | 0.0167 | 0.0584 | 0.1186 | 0.0000 | 2.73 |
| 9 | 1.69 | 0.0120 | 0.0389 | 0.0785 | 0.0000 | 4.09 |
| 10 | 1.82 | 0.0153 | 0.0493 | 0.0994 | 0.0000 | 3.23 |
| 11 | 1.92 | 0.0189 | 0.0590 | 0.1186 | 0.0000 | 2.70 |
| 12 | 2.00 | 0.0113 | 0.0374 | 0.0757 | 0.0000 | 4.25 |
| 13 | 2.08 | 0.0149 | 0.0487 | 0.0983 | 0.0000 | 3.27 |
| 14 | 2.15 | 0.0160 | 0.0514 | 0.1035 | 0.0000 | 3.10 |
| 15 | 2.25 | 0.0093 | 0.0310 | 0.0626 | 0.0000 | 5.14 |
| 16 | 2.30 | 0.0267 | 0.0831 | 0.1669 | 0.0000 | 1.91 |
| 17 | 2.33 | 0.0075 | 0.0253 | 0.0512 | 0.0000 | 6.29 |
| 18 | 2.45 | 0.0134 | 0.0461 | 0.0937 | 0.0001 | 3.44 |
| 19 | 2.50 | 0.0132 | 0.0425 | 0.0857 | 0.0000 | 3.75 |
| 20 | 2.57 | 0.0205 | 0.0681 | 0.1378 | 0.0001 | 2.33 |
| 21 | 2.61 | 0.0105 | 0.0354 | 0.0716 | 0.0001 | 4.49 |
| 22 | 2.64 | 0.0099 | 0.0330 | 0.0669 | 0.0001 | 4.81 |
| 23 | 2.73 | 0.0123 | 0.0416 | 0.0844 | 0.0001 | 3.81 |
| 24 | 2.77 | 0.0120 | 0.0402 | 0.0816 | 0.0001 | 3.95 |
| 25 | 2.82 | 0.0134 | 0.0440 | 0.0889 | 0.0001 | 3.61 |
| 26 | 2.91 | 0.0131 | 0.0440 | 0.0893 | 0.0001 | 3.60 |
| 27 | 2.95 | 0.0076 | 0.0272 | 0.0555 | 0.0002 | 5.82 |
| 28 | 2.99 | 0.0110 | 0.0380 | 0.0774 | 0.0001 | 4.17 |
| 29 | 3.03 | 0.0150 | 0.0481 | 0.0970 | 0.0001 | 3.30 |
| 30 | 3.09 | 0.0054 | 0.0201 | 0.0414 | 0.0001 | 7.86 |
| 31 | 3.16 | 0.0087 | 0.0305 | 0.0622 | 0.0002 | 5.18 |
| 32 | 3.19 | 0.0133 | 0.0435 | 0.0881 | 0.0001 | 3.64 |
| 33 | 3.31 | 0.0199 | 0.0644 | 0.1300 | 0.0002 | 2.46 |
| 34 | 3.41 | 0.0059 | 0.0222 | 0.0456 | 0.0002 | 7.12 |
| 35 | 3.44 | 0.0086 | 0.0297 | 0.0604 | 0.0001 | 5.35 |
| 36 | 3.46 | 0.0095 | 0.0339 | 0.0692 | 0.0005 | 4.63 |
| 37 | 3.50 | 0.0098 | 0.0336 | 0.0684 | 0.0004 | 4.68 |
| 38 | 3.55 | 0.0112 | 0.0383 | 0.0779 | 0.0003 | 4.13 |
| 39 | 3.58 | 0.0100 | 0.0344 | 0.0699 | 0.0004 | 4.58 |
| 40 | 3.61 | 0.0272 | 0.0880 | 0.1778 | 0.0002 | 1.80 |
| 41 | 3.66 | 0.0145 | 0.0482 | 0.0978 | 0.0002 | 3.29 |
| 42 | 3.71 | 0.0409 | 0.1301 | 0.2621 | 0.0002 | 1.22 |
| 43 | 3.73 | 0.0116 | 0.0392 | 0.0796 | 0.0003 | 4.02 |
| 44 | 3.77 | 0.0278 | 0.0897 | 0.1811 | 0.0001 | 1.77 |
| 45 | 3.83 | 0.0111 | 0.0376 | 0.0764 | 0.0007 | 4.15 |
| 46 | 3.90 | 0.0241 | 0.0780 | 0.1575 | 0.0003 | 2.03 |
| 47 | 3.91 | 0.0166 | 0.0550 | 0.1114 | 0.0004 | 2.87 |
| 48 | 3.92 | 0.0094 | 0.0332 | 0.0677 | 0.0002 | 4.77 |
| 49 | 3.95 | 0.0185 | 0.0606 | 0.1227 | 0.0003 | 2.61 |
| 50 | 4.02 | 0.0149 | 0.0496 | 0.1006 | 0.0001 | 3.20 |
| 51 | 4.11 | 0.0117 | 0.0436 | 0.0895 | 0.0001 | 3.64 |
| 52 | 4.17 | 0.0101 | 0.0381 | 0.0782 | 0.0000 | 4.18 |
| 53 | 4.22 | 0.0091 | 0.0327 | 0.0669 | 0.0003 | 4.82 |
| 54 | 4.28 | 0.0082 | 0.0314 | 0.0648 | 0.0002 | 5.03 |
| 55 | 4.34 | 0.0093 | 0.0369 | 0.0762 | 0.0000 | 4.31 |
| 56 | 4.37 | 0.0079 | 0.0310 | 0.0640 | 0.0000 | 5.13 |
| 57 | 4.41 | 0.0178 | 0.0608 | 0.1236 | 0.0002 | 2.61 |
| 58 | 4.49 | 0.0182 | 0.0604 | 0.1224 | 0.0001 | 2.63 |
| 59 | 4.56 | 0.0122 | 0.0446 | 0.0914 | 0.0000 | 3.57 |
| 60 | 4.63 | 0.0078 | 0.0287 | 0.0589 | 0.0000 | 5.54 |
| 61 | 4.65 | 0.0647 | 0.1883 | 0.3758 | 0.0002 | 0.844 |
| 62 | 4.70 | 0.0145 | 0.0467 | 0.0945 | 0.0004 | 3.38 |
| 63 | 4.77 | 0.0136 | 0.0470 | 0.0957 | 0.0000 | 3.39 |
| 64 | 4.80 | 0.0143 | 0.0462 | 0.0935 | 0.0009 | 3.38 |
| 65 | 4.87 | 0.0221 | 0.0667 | 0.1338 | 0.0005 | 2.37 |
| 66 | 5.22 | 0.0141 | 0.0473 | 0.0961 | 0.0000 | 3.36 |
| 67 | 5.27 | 0.0372 | 0.1137 | 0.2285 | 0.0000 | 1.40 |
| 68 | 5.40 | 0.0551 | 0.1591 | 0.3176 | 0.0001 | 1.000 |
| 69 | 5.51 | 0.0194 | 0.0628 | 0.1272 | 0.0000 | 2.53 |
| 70 | 5.55 | 0.0254 | 0.0793 | 0.1597 | 0.0000 | 2.01 |
| 71 | 5.59 | 0.0143 | 0.0487 | 0.0992 | 0.0000 | 3.26 |
| 72 | 5.60 | 0.0178 | 0.0571 | 0.1155 | 0.0000 | 2.79 |
| 73 | 5.69 | 0.0248 | 0.0749 | 0.1504 | 0.0000 | 2.12 |
| 74 | 5.77 | 0.0204 | 0.0635 | 0.1278 | 0.0000 | 2.51 |
| 75 | 5.91 | 0.0254 | 0.0757 | 0.1517 | 0.0000 | 2.10 |
| 76 | 6.22 | 0.0158 | 0.0487 | 0.0980 | 0.0000 | 3.27 |
| 77 | 6.39 | 0.0257 | 0.0718 | 0.1429 | 0.0000 | 2.22 |
| 78 | 6.42 | 0.0314 | 0.0871 | 0.1731 | 0.0000 | 1.83 |
| 79 | 6.63 | 0.0251 | 0.0691 | 0.1372 | 0.0000 | 2.30 |
| 80 | 6.75 | 0.0364 | 0.0988 | 0.1957 | 0.0000 | 1.61 |
| 81 | 7.12 | 0.0282 | 0.0773 | 0.1534 | 0.0000 | 2.06 |
| 82 | 7.26 | 0.0222 | 0.0599 | 0.1187 | 0.0000 | 2.66 |
| 83 | 7.30 | 0.0175 | 0.0467 | 0.0925 | 0.0000 | 3.40 |
| 84 | 7.33 | 0.0279 | 0.0734 | 0.1450 | 0.0000 | 2.17 |
| 85 | 7.47 | 0.0253 | 0.0663 | 0.1308 | 0.0000 | 2.40 |
| 86 | 7.58 | 0.0415 | 0.1085 | 0.2141 | 0.0000 | 1.47 |
| 87 | 7.62 | 0.0282 | 0.0748 | 0.1478 | 0.0000 | 2.13 |
| 88 | 7.68 | 0.0228 | 0.0602 | 0.1191 | 0.0000 | 2.64 |
| 89 | 7.82 | 0.0241 | 0.0629 | 0.1240 | 0.0000 | 2.53 |
| 90 | 7.83 | 0.0215 | 0.0579 | 0.1148 | 0.0000 | 2.75 |
| 91 | 7.93 | 0.0447 | 0.1128 | 0.2214 | 0.0000 | 1.41 |
| 92 | 8.06 | 0.0342 | 0.0868 | 0.1705 | 0.0000 | 1.83 |
| 93 | 8.12 | 0.0253 | 0.0641 | 0.1258 | 0.0000 | 2.48 |
| 94 | 8.21 | 0.0245 | 0.0616 | 0.1209 | 0.0000 | 2.58 |
| 95 | 8.21 | 0.0386 | 0.0958 | 0.1877 | 0.0000 | 1.66 |
| 96 | 8.30 | 0.0390 | 0.0987 | 0.1938 | 0.0000 | 1.61 |
| 97 | 8.36 | 0.0363 | 0.0901 | 0.1765 | 0.0000 | 1.77 |
| 98 | 8.41 | 0.0289 | 0.0720 | 0.1411 | 0.0000 | 2.21 |
| 99 | 8.53 | 0.0313 | 0.0769 | 0.1505 | 0.0000 | 2.07 |
| 100 | 8.57 | 0.0299 | 0.0742 | 0.1453 | 0.0000 | 2.14 |
| 101 | 8.61 | 0.0286 | 0.0697 | 0.1362 | 0.0000 | 2.28 |
| 102 | 8.71 | 0.0278 | 0.0677 | 0.1324 | 0.0000 | 2.35 |
| 103 | 9.13 | 0.0277 | 0.0671 | 0.1310 | 0.0000 | 2.37 |
| 104 | 9.35 | 0.0237 | 0.0567 | 0.1106 | 0.0000 | 2.80 |
| 105 | 9.99 | 0.0226 | 0.0525 | 0.1018 | 0.0000 | 3.03 |
| 106 | 10.05 | 0.0313 | 0.0722 | 0.1400 | 0.0000 | 2.20 |
| 107 | 10.62 | 0.0482 | 0.1076 | 0.2074 | 0.0000 | 1.48 |
| 108 | 10.77 | 0.0327 | 0.0734 | 0.1416 | 0.0000 | 2.17 |

Over the whole mesh at 300 K, with the branches numbered by frequency and the means weighted by heat capacity:

| Branch | Mean THz | Heat capacity (kJ/(m³ K)) | Mean speed (km/s) | Mean width (THz) | Particle conductivity (mW/(m K)) |
| --- | --- | --- | --- | --- | --- |
| 1 | 0.74 | 23.9 | 0.727 | 0.1397 | 47.7 |
| 2 | 0.97 | 23.9 | 0.900 | 0.1677 | 143.2 |
| 3 | 1.18 | 23.9 | 0.739 | 0.1226 | 49.3 |
| 4 | 1.34 | 24.0 | 0.535 | 0.0943 | 28.5 |
| 5 | 1.46 | 24.0 | 0.610 | 0.1082 | 25.0 |
| 6 | 1.58 | 24.0 | 0.487 | 0.0803 | 8.7 |
| 7 | 1.66 | 24.0 | 0.411 | 0.0766 | 6.4 |
| 8 | 1.77 | 24.0 | 0.425 | 0.1011 | 4.6 |
| 9 | 1.87 | 23.9 | 0.447 | 0.1157 | 5.0 |
| 10 | 1.96 | 23.9 | 0.503 | 0.0945 | 5.5 |
| 11 | 2.05 | 23.9 | 0.469 | 0.1056 | 5.1 |
| 12 | 2.13 | 23.9 | 0.410 | 0.0830 | 4.1 |
| 13 | 2.20 | 23.9 | 0.397 | 0.0832 | 3.8 |
| 14 | 2.26 | 23.9 | 0.387 | 0.0898 | 3.5 |
| 15 | 2.33 | 23.8 | 0.381 | 0.0858 | 3.6 |
| 16 | 2.39 | 23.8 | 0.329 | 0.0786 | 2.7 |
| 17 | 2.45 | 23.8 | 0.342 | 0.0738 | 3.0 |
| 18 | 2.51 | 23.8 | 0.298 | 0.0732 | 2.3 |
| 19 | 2.57 | 23.8 | 0.330 | 0.0649 | 3.1 |
| 20 | 2.63 | 23.8 | 0.351 | 0.0553 | 3.6 |
| 21 | 2.69 | 23.7 | 0.344 | 0.0551 | 3.5 |
| 22 | 2.76 | 23.7 | 0.368 | 0.0507 | 4.5 |
| 23 | 2.82 | 23.7 | 0.326 | 0.0508 | 5.3 |
| 24 | 2.87 | 23.7 | 0.275 | 0.0506 | 2.4 |
| 25 | 2.93 | 23.7 | 0.303 | 0.0460 | 4.0 |
| 26 | 2.98 | 23.7 | 0.257 | 0.0395 | 3.7 |
| 27 | 3.03 | 23.7 | 0.214 | 0.0372 | 1.9 |
| 28 | 3.08 | 23.6 | 0.229 | 0.0349 | 2.4 |
| 29 | 3.12 | 23.6 | 0.197 | 0.0385 | 1.6 |
| 30 | 3.18 | 23.6 | 0.221 | 0.0407 | 1.9 |
| 31 | 3.22 | 23.6 | 0.196 | 0.0417 | 1.4 |
| 32 | 3.27 | 23.6 | 0.221 | 0.0399 | 2.0 |
| 33 | 3.32 | 23.6 | 0.198 | 0.0382 | 1.9 |
| 34 | 3.37 | 23.5 | 0.192 | 0.0383 | 1.7 |
| 35 | 3.42 | 23.5 | 0.182 | 0.0391 | 1.6 |
| 36 | 3.46 | 23.5 | 0.190 | 0.0435 | 2.1 |
| 37 | 3.51 | 23.5 | 0.179 | 0.0543 | 0.9 |
| 38 | 3.56 | 23.5 | 0.149 | 0.0574 | 0.6 |
| 39 | 3.59 | 23.5 | 0.181 | 0.0584 | 1.1 |
| 40 | 3.64 | 23.4 | 0.158 | 0.0530 | 0.8 |
| 41 | 3.68 | 23.4 | 0.150 | 0.0585 | 0.6 |
| 42 | 3.72 | 23.4 | 0.128 | 0.0589 | 0.5 |
| 43 | 3.76 | 23.4 | 0.132 | 0.0464 | 0.6 |
| 44 | 3.80 | 23.4 | 0.125 | 0.0568 | 0.5 |
| 45 | 3.83 | 23.4 | 0.114 | 0.0431 | 0.6 |
| 46 | 3.87 | 23.4 | 0.153 | 0.0456 | 0.9 |
| 47 | 3.92 | 23.3 | 0.142 | 0.0567 | 0.6 |
| 48 | 3.97 | 23.3 | 0.121 | 0.0641 | 0.4 |
| 49 | 4.02 | 23.3 | 0.148 | 0.1185 | 0.3 |
| 50 | 4.08 | 23.3 | 0.162 | 0.0786 | 0.6 |
| 51 | 4.17 | 23.2 | 0.242 | 0.0390 | 2.4 |
| 52 | 4.27 | 23.2 | 0.162 | 0.0407 | 1.0 |
| 53 | 4.38 | 23.2 | 0.450 | 0.0455 | 7.2 |
| 54 | 4.49 | 23.1 | 0.311 | 0.1083 | 3.7 |
| 55 | 4.54 | 23.1 | 0.274 | 0.0987 | 2.1 |
| 56 | 4.59 | 23.1 | 0.271 | 0.0812 | 2.3 |
| 57 | 4.64 | 23.0 | 0.447 | 0.0874 | 5.4 |
| 58 | 4.69 | 23.0 | 0.421 | 0.0699 | 6.0 |
| 59 | 4.76 | 23.0 | 0.310 | 0.0642 | 3.9 |
| 60 | 4.86 | 22.9 | 0.530 | 0.0529 | 9.6 |
| 61 | 4.96 | 22.9 | 0.733 | 0.0571 | 16.0 |
| 62 | 5.07 | 22.8 | 0.613 | 0.0557 | 12.5 |
| 63 | 5.15 | 22.8 | 0.621 | 0.0609 | 14.3 |
| 64 | 5.22 | 22.8 | 0.605 | 0.0674 | 14.0 |
| 65 | 5.30 | 22.7 | 0.548 | 0.0772 | 11.2 |
| 66 | 5.41 | 22.7 | 0.400 | 0.0929 | 4.4 |
| 67 | 5.47 | 22.6 | 0.335 | 0.1357 | 1.8 |
| 68 | 5.54 | 22.6 | 0.338 | 0.0956 | 3.3 |
| 69 | 5.61 | 22.6 | 0.343 | 0.0804 | 3.5 |
| 70 | 5.69 | 22.5 | 0.343 | 0.0625 | 4.3 |
| 71 | 5.74 | 22.5 | 0.271 | 0.0679 | 1.9 |
| 72 | 5.82 | 22.4 | 0.498 | 0.0620 | 7.3 |
| 73 | 6.01 | 22.3 | 0.589 | 0.0675 | 10.9 |
| 74 | 6.12 | 22.3 | 0.938 | 0.0633 | 24.7 |
| 75 | 6.23 | 22.2 | 0.813 | 0.0649 | 16.6 |
| 76 | 6.35 | 22.1 | 0.803 | 0.0599 | 16.6 |
| 77 | 6.48 | 22.1 | 0.962 | 0.0684 | 30.3 |
| 78 | 6.58 | 22.0 | 0.899 | 0.0700 | 25.3 |
| 79 | 6.70 | 21.9 | 1.006 | 0.0669 | 26.0 |
| 80 | 6.82 | 21.9 | 0.929 | 0.0733 | 19.4 |
| 81 | 6.99 | 21.8 | 0.921 | 0.0699 | 22.7 |
| 82 | 7.11 | 21.7 | 0.865 | 0.0755 | 16.1 |
| 83 | 7.23 | 21.6 | 0.714 | 0.0718 | 13.2 |
| 84 | 7.31 | 21.5 | 0.692 | 0.0717 | 13.3 |
| 85 | 7.40 | 21.5 | 0.380 | 0.0660 | 4.3 |
| 86 | 7.47 | 21.4 | 0.568 | 0.0717 | 8.1 |
| 87 | 7.54 | 21.4 | 0.532 | 0.0763 | 7.8 |
| 88 | 7.60 | 21.4 | 0.614 | 0.0803 | 9.3 |
| 89 | 7.71 | 21.3 | 0.587 | 0.0862 | 9.3 |
| 90 | 7.78 | 21.2 | 0.540 | 0.0847 | 6.0 |
| 91 | 7.88 | 21.2 | 0.743 | 0.0824 | 16.1 |
| 92 | 7.95 | 21.1 | 0.533 | 0.0822 | 6.2 |
| 93 | 8.16 | 21.0 | 0.179 | 0.0916 | 0.7 |
| 94 | 8.28 | 20.9 | 0.270 | 0.0966 | 1.4 |
| 95 | 8.35 | 20.8 | 0.366 | 0.0791 | 3.6 |
| 96 | 8.42 | 20.8 | 0.361 | 0.0784 | 2.9 |
| 97 | 8.50 | 20.7 | 0.567 | 0.0764 | 6.1 |
| 98 | 8.56 | 20.7 | 0.542 | 0.0701 | 7.0 |
| 99 | 8.63 | 20.6 | 0.394 | 0.0731 | 3.0 |
| 100 | 8.72 | 20.6 | 0.345 | 0.0757 | 2.3 |
| 101 | 8.83 | 20.5 | 0.619 | 0.0689 | 10.8 |
| 102 | 8.96 | 20.4 | 0.701 | 0.0679 | 11.5 |
| 103 | 9.24 | 20.2 | 1.185 | 0.0644 | 29.8 |
| 104 | 9.48 | 20.0 | 1.411 | 0.0653 | 38.2 |
| 105 | 10.32 | 19.3 | 0.883 | 0.0589 | 16.3 |
| 106 | 10.45 | 19.2 | 0.929 | 0.0829 | 12.8 |
| 107 | 10.79 | 18.9 | 0.850 | 0.1048 | 10.9 |
| 108 | 10.89 | 18.8 | 0.755 | 0.0733 | 11.2 |

The heat capacity comes to 2.44 MJ/(m³ K), and the last column to 1.02 W/(m K). The mean mode moves at 0.45 km/s and has a width of 0.071 THz, against a mean spacing between branches of 11.07/108 = 0.10 THz. Weighted by the particle conductivity, the median speed is 1.43 km/s, the median lifetime 2.9 ps and the median mean free path 4.0 nm.

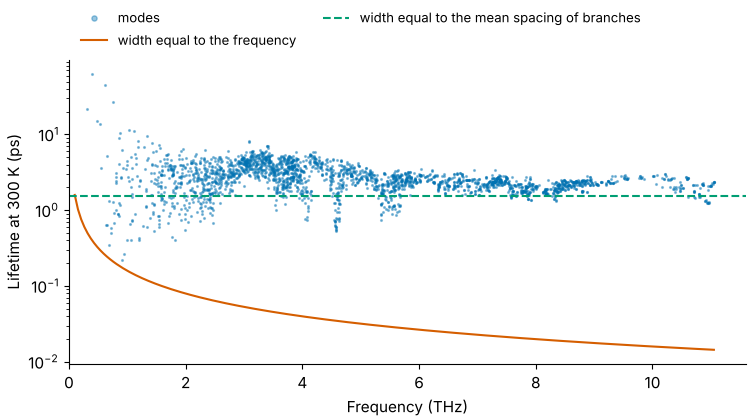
The lifetimes at 300 K of 2,500 modes of ordering F3-1, picked at random from the mesh's distinct wave vectors. Modes below the dashed line overlap their neighbours, as do some above it where branches crowd. Below the solid line a mode would hardly oscillate, and none of those drawn lies there.

### The conductivity

Conductivities are in W/(m K). x, y and z are the Cartesian axes in which the conventional cell's unit vectors are a = (1.000, −0.001, 0.010), b = (−0.002, 1.000, 0.008), c = (−0.131, −0.223, 0.966).

| T (K) | xx | yy | zz | yz | xz | xy | Mean as particles | Mean between branches | Mean in total | Width ÷ frequency, capped at 100%, mean by heat capacity |
| --- | --- | --- | --- | --- | --- | --- | --- | --- | --- | --- |
| 50 | 4.155 | 4.555 | 1.679 | 0.183 | 0.062 | −0.161 | 3.422 | 0.041 | 3.463 | 0.5% |
| 100 | 3.269 | 2.840 | 0.785 | 0.074 | 0.044 | −0.066 | 2.153 | 0.146 | 2.298 | 0.8% |
| 150 | 2.889 | 2.388 | 0.559 | 0.052 | 0.036 | −0.039 | 1.716 | 0.229 | 1.945 | 1.2% |
| 200 | 2.543 | 2.086 | 0.460 | 0.042 | 0.031 | −0.027 | 1.411 | 0.285 | 1.696 | 1.5% |
| 300 | 2.039 | 1.693 | 0.374 | 0.033 | 0.023 | −0.019 | 1.018 | 0.350 | 1.369 | 2.2% |
| 400 | 1.723 | 1.457 | 0.338 | 0.028 | 0.019 | −0.016 | 0.788 | 0.385 | 1.173 | 2.9% |
| 500 | 1.513 | 1.302 | 0.319 | 0.026 | 0.016 | −0.015 | 0.640 | 0.405 | 1.045 | 3.6% |
| 600 | 1.364 | 1.192 | 0.309 | 0.024 | 0.014 | −0.014 | 0.538 | 0.417 | 0.955 | 4.3% |
| 750 | 1.207 | 1.076 | 0.301 | 0.022 | 0.012 | −0.013 | 0.433 | 0.428 | 0.861 | 5.3% |
| 900 | 1.097 | 0.993 | 0.297 | 0.020 | 0.010 | −0.012 | 0.362 | 0.433 | 0.796 | 6.3% |

At 300 K the principal values are 0.373, 1.69 and 2.04, and the terms between branches give 26% of the mean. From 300 to 600 K the mean goes as T to the power −0.52, where particles with a classical heat capacity would give −1. The value at 50 K hangs on few modes, and is the least sure.

With the heat capacity C, the mean conductivity gives the diffusivity κ/C, which sets how fast a change of temperature spreads, and the effusivity √(κC), which sets how much heat a surface takes up.

| T (K) | κ (W/(m K)) | C (MJ/(m³ K)) | Diffusivity (mm²/s) | Effusivity (W √s/(m² K)) |
| --- | --- | --- | --- | --- |
| 100 | 2.30 | 1.66 | 1.38 | 1950 |
| 300 | 1.37 | 2.44 | 0.560 | 1830 |
| 600 | 0.955 | 2.56 | 0.373 | 1560 |

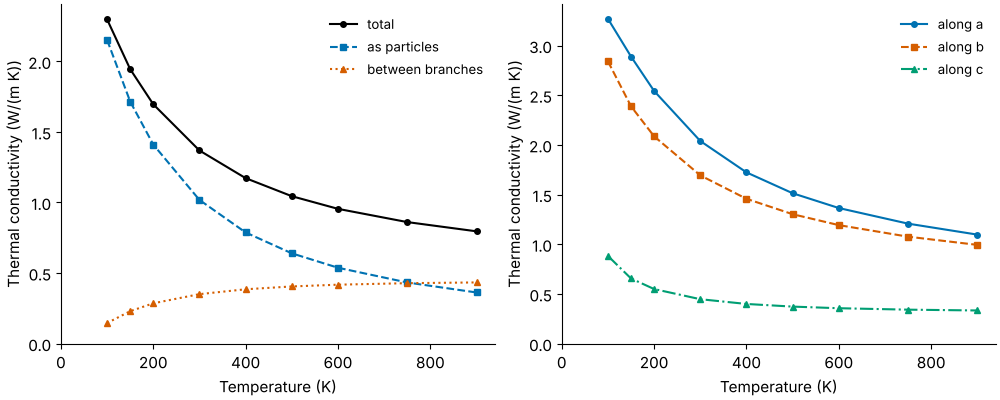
The lattice's thermal conductivity of ordering F3-1, from the first run (on a mesh, with Lorentzian lines), as the mean over directions with its two parts (left), and in total along the conventional cell's axes (right).

### Which phonons carry it

| Frequency (THz) | Particle conductivity at 300 K (mW/(m K)) |
| --- | --- |
| 0.00 to 0.55 | 53.6 |
| 0.55 to 1.11 | 174.9 |
| 1.11 to 1.66 | 79.5 |
| 1.66 to 2.21 | 28.8 |
| 2.21 to 2.76 | 31.0 |
| 2.76 to 3.32 | 26.4 |
| 3.32 to 3.87 | 12.9 |
| 3.87 to 4.42 | 13.5 |
| 4.42 to 4.97 | 62.6 |
| 4.97 to 5.53 | 45.4 |
| 5.53 to 6.08 | 54.2 |
| 6.08 to 6.63 | 73.1 |
| 6.63 to 7.18 | 107.0 |
| 7.18 to 7.74 | 53.8 |
| 7.74 to 8.29 | 35.4 |
| 8.29 to 8.84 | 27.7 |
| 8.84 to 9.40 | 47.0 |
| 9.40 to 9.95 | 39.8 |
| 9.95 to 10.50 | 33.0 |
| 10.50 to 11.05 | 18.4 |

| Mean free path up to (nm) | Share of the particle conductivity |
| --- | --- |
| 0.48 | 1.2% |
| 0.96 | 5.6% |
| 1.9 | 18.9% |
| 3.9 | 47.9% |
| 7.7 | 74.2% |
| 15 | 80.1% |
| 31 | 85.6% |
| 62 | 90.4% |

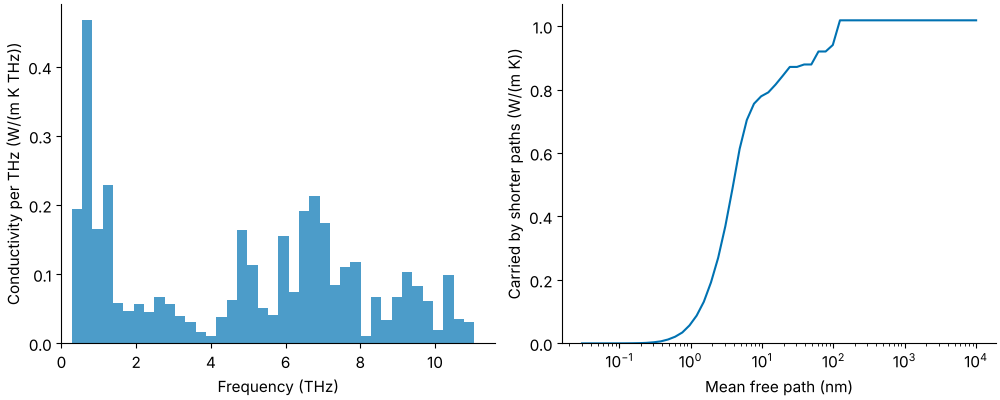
Which phonons of ordering F3-1 carry the particle part of the conductivity at 300 K, by frequency (left) and accumulated over mean free path (right). Half of it comes from under 5.2 THz, and half from paths shorter than 4.0 nm.

Walls a distance L apart add a rate of about v/L to each mode. This is the mean conductivity with them, taking the terms between branches as unchanged, beside that of an isotopically pure crystal.

| T (K) | Large crystal | L = 10 nm | L = 30 nm | L = 100 nm | L = 1,000 nm | No isotopes |
| --- | --- | --- | --- | --- | --- | --- |
| 100 | 2.30 | 0.928 | 1.32 | 1.70 | 2.16 | 2.30 |
| 300 | 1.37 | 0.994 | 1.15 | 1.26 | 1.35 | 1.37 |
| 600 | 0.955 | 0.818 | 0.882 | 0.924 | 0.951 | 0.955 |

### Convergence

At 300 K, as means over directions in W/(m K):

| Run | Wave vectors | Range of the constants (Å) | As particles | Between branches | Total |
| --- | --- | --- | --- | --- | --- |
| Main | 135 | 5.62 | 1.018 | 0.350 | 1.369 |
| Coarser mesh | 56 | 5.62 | 0.888 | 0.360 | 1.248 |
| Coarser mesh and shorter range | 56 | 4.61 | 1.252 | 0.317 | 1.569 |

The runs' differences give an error bar on the mean at 300 K. Where the finer mesh gives more, what a mesh misses is taken to go as its spacing.

| Source | Arithmetic | Change (W/(m K)) |
| --- | --- | --- |
| Mesh, carried on to an endless one | (1.369 − 1.248)/(∛(135/56) − 1) | 0.355 |
| Range of the constants | 1.569 − 1.248 | 0.321 |

The root of the sum of their squares is 0.479 W/(m K).

A finite mesh misses the longest sound waves, and relaxation times treat collisions that keep the crystal momentum as if they resisted the flow. Both tend to make the value too low, and leaving out four-phonon scattering and defects makes it too high.

## Ordering F3-3

The structure (36 atoms in the primitive cell) is at rest in the potential, and its harmonic constants come from a supercell of 360 atoms.

### How anharmonic it is

Six supercells were drawn at each temperature from the harmonic phonons' own distribution of displacements, with zero-point motion and without modes under 0.3 THz. The measure is the rms of the force that the harmonic constants miss, over the rms of the whole force. Perturbation theory is taken here to be rough where that passes 0.4.

| T (K) | All atoms | Mn | Re | Th |
| --- | --- | --- | --- | --- |
| 100 | 0.116 | 0.108 | 0.121 | 0.156 |
| 300 | 0.175 | 0.166 | 0.180 | 0.209 |
| 600 | 0.248 | 0.234 | 0.258 | 0.281 |

### Third-order force constants

Each atom of the primitive cell was moved by ±0.03 Å along each axis, together with each atom within 5.18 Å of it, in a supercell of 144 atoms. That took 48,528 supercells. From the force F on a third atom, Φ = −[F(+,+) − F(+,−) − F(−,+) + F(−,−)]/(4h²), where h is the step. The constants were kept for the 26,568 ordered sets of three atoms, the first in the primitive cell, that all lie within that range of one another. They should not depend on the order of the three, and averaging over the orders changed them by 1.72%. They should also sum to zero over any one atom, since moving the whole crystal costs nothing. The cut-off breaks that rule slightly, and restoring it changed them by 7.07%.

### Widths

A mode decays into two others, or merges with one, at a rate given by the golden rule, and its width is that rate over 2π. The sum runs over a mesh of 135 wave vectors, of which 68 are distinct, with tetrahedra for the conservation of energy. Natural isotopes add a width that doesn't depend on temperature. Widths here are full widths in THz, and a lifetime is τ = 1/(2π × width). These are the optical modes at Γ. The rule fails for a mode that is wider than its frequency, and overstates the isotopes' width in a flat branch.

| Mode | THz | Width at 100 K | 300 K | 600 K | From isotopes | Lifetime at 300 K (ps) |
| --- | --- | --- | --- | --- | --- | --- |
| 4 | 1.06 | 0.0095 | 0.0305 | 0.0615 | 0.0000 | 5.22 |
| 5 | 1.08 | 0.0047 | 0.0155 | 0.0314 | 0.0000 | 10.3 |
| 6 | 1.20 | 0.0072 | 0.0241 | 0.0489 | 0.0000 | 6.59 |
| 7 | 1.29 | 0.0079 | 0.0256 | 0.0516 | 0.0000 | 6.22 |
| 8 | 1.66 | 0.0078 | 0.0252 | 0.0509 | 0.0000 | 6.30 |
| 9 | 1.81 | 0.0063 | 0.0216 | 0.0439 | 0.0000 | 7.36 |
| 10 | 1.87 | 0.0149 | 0.0493 | 0.0997 | 0.0000 | 3.23 |
| 11 | 1.96 | 0.0197 | 0.0614 | 0.1234 | 0.0000 | 2.59 |
| 12 | 2.01 | 0.0127 | 0.0394 | 0.0791 | 0.0000 | 4.04 |
| 13 | 2.08 | 0.0107 | 0.0341 | 0.0688 | 0.0000 | 4.66 |
| 14 | 2.13 | 0.0087 | 0.0286 | 0.0577 | 0.0000 | 5.56 |
| 15 | 2.23 | 0.0112 | 0.0374 | 0.0757 | 0.0000 | 4.26 |
| 16 | 2.26 | 0.0109 | 0.0345 | 0.0695 | 0.0000 | 4.61 |
| 17 | 2.32 | 0.0073 | 0.0233 | 0.0470 | 0.0000 | 6.82 |
| 18 | 2.36 | 0.0156 | 0.0495 | 0.0998 | 0.0001 | 3.21 |
| 19 | 2.45 | 0.0095 | 0.0312 | 0.0630 | 0.0000 | 5.11 |
| 20 | 2.55 | 0.0058 | 0.0187 | 0.0377 | 0.0000 | 8.53 |
| 21 | 2.63 | 0.0064 | 0.0230 | 0.0470 | 0.0001 | 6.88 |
| 22 | 2.71 | 0.0057 | 0.0213 | 0.0437 | 0.0001 | 7.43 |
| 23 | 2.78 | 0.0067 | 0.0252 | 0.0518 | 0.0001 | 6.28 |
| 24 | 2.87 | 0.0115 | 0.0395 | 0.0803 | 0.0001 | 4.01 |
| 25 | 2.90 | 0.0099 | 0.0322 | 0.0652 | 0.0001 | 4.93 |
| 26 | 2.97 | 0.0052 | 0.0192 | 0.0393 | 0.0001 | 8.26 |
| 27 | 3.03 | 0.0077 | 0.0279 | 0.0571 | 0.0003 | 5.64 |
| 28 | 3.08 | 0.0086 | 0.0317 | 0.0649 | 0.0003 | 4.97 |
| 29 | 3.08 | 0.0050 | 0.0197 | 0.0408 | 0.0002 | 7.99 |
| 30 | 3.10 | 0.0043 | 0.0174 | 0.0360 | 0.0001 | 9.10 |
| 31 | 3.13 | 0.0114 | 0.0382 | 0.0774 | 0.0001 | 4.16 |
| 32 | 3.21 | 0.0099 | 0.0350 | 0.0715 | 0.0002 | 4.52 |
| 33 | 3.21 | 0.0081 | 0.0295 | 0.0604 | 0.0002 | 5.37 |
| 34 | 3.28 | 0.0101 | 0.0347 | 0.0706 | 0.0002 | 4.56 |
| 35 | 3.31 | 0.0073 | 0.0262 | 0.0536 | 0.0004 | 5.98 |
| 36 | 3.40 | 0.0172 | 0.0584 | 0.1184 | 0.0003 | 2.71 |
| 37 | 3.51 | 0.0047 | 0.0190 | 0.0392 | 0.0001 | 8.35 |
| 38 | 3.55 | 0.0089 | 0.0326 | 0.0668 | 0.0005 | 4.81 |
| 39 | 3.55 | 0.0050 | 0.0204 | 0.0423 | 0.0002 | 7.71 |
| 40 | 3.57 | 0.0069 | 0.0258 | 0.0530 | 0.0003 | 6.10 |
| 41 | 3.64 | 0.0063 | 0.0244 | 0.0504 | 0.0003 | 6.45 |
| 42 | 3.70 | 0.0134 | 0.0462 | 0.0940 | 0.0002 | 3.43 |
| 43 | 3.74 | 0.0049 | 0.0200 | 0.0415 | 0.0002 | 7.86 |
| 44 | 3.76 | 0.0078 | 0.0281 | 0.0575 | 0.0001 | 5.63 |
| 45 | 3.77 | 0.0097 | 0.0349 | 0.0715 | 0.0003 | 4.52 |
| 46 | 3.86 | 0.0117 | 0.0400 | 0.0812 | 0.0005 | 3.93 |
| 47 | 3.94 | 0.0142 | 0.0495 | 0.1008 | 0.0002 | 3.21 |
| 48 | 3.96 | 0.0065 | 0.0263 | 0.0545 | 0.0004 | 5.96 |
| 49 | 3.99 | 0.0106 | 0.0423 | 0.0876 | 0.0001 | 3.75 |
| 50 | 4.01 | 0.0068 | 0.0256 | 0.0527 | 0.0002 | 6.15 |
| 51 | 4.14 | 0.0076 | 0.0304 | 0.0630 | 0.0001 | 5.22 |
| 52 | 4.16 | 0.0106 | 0.0384 | 0.0787 | 0.0002 | 4.12 |
| 53 | 4.22 | 0.0094 | 0.0343 | 0.0702 | 0.0000 | 4.64 |
| 54 | 4.26 | 0.0090 | 0.0330 | 0.0676 | 0.0001 | 4.80 |
| 55 | 4.27 | 0.0072 | 0.0268 | 0.0551 | 0.0002 | 5.89 |
| 56 | 4.30 | 0.0105 | 0.0359 | 0.0731 | 0.0000 | 4.42 |
| 57 | 4.35 | 0.0105 | 0.0370 | 0.0755 | 0.0003 | 4.27 |
| 58 | 4.40 | 0.0105 | 0.0396 | 0.0814 | 0.0001 | 4.01 |
| 59 | 4.52 | 0.0158 | 0.0534 | 0.1083 | 0.0000 | 2.98 |
| 60 | 4.57 | 0.0103 | 0.0365 | 0.0746 | 0.0000 | 4.35 |
| 61 | 4.60 | 0.0066 | 0.0267 | 0.0552 | 0.0000 | 5.96 |
| 62 | 4.65 | 0.0135 | 0.0468 | 0.0955 | 0.0002 | 3.39 |
| 63 | 4.69 | 0.0141 | 0.0470 | 0.0954 | 0.0001 | 3.38 |
| 64 | 4.78 | 0.0112 | 0.0368 | 0.0745 | 0.0002 | 4.30 |
| 65 | 4.88 | 0.0147 | 0.0471 | 0.0953 | 0.0001 | 3.37 |
| 66 | 4.91 | 0.0125 | 0.0430 | 0.0876 | 0.0000 | 3.70 |
| 67 | 4.95 | 0.0139 | 0.0440 | 0.0889 | 0.0001 | 3.61 |
| 68 | 4.98 | 0.0103 | 0.0364 | 0.0745 | 0.0000 | 4.37 |
| 69 | 5.07 | 0.0120 | 0.0375 | 0.0756 | 0.0004 | 4.20 |
| 70 | 5.13 | 0.0146 | 0.0468 | 0.0946 | 0.0001 | 3.40 |
| 71 | 5.13 | 0.0091 | 0.0283 | 0.0569 | 0.0000 | 5.63 |
| 72 | 5.46 | 0.0129 | 0.0426 | 0.0864 | 0.0000 | 3.73 |
| 73 | 5.60 | 0.0725 | 0.2088 | 0.4163 | 0.0001 | 0.762 |
| 74 | 5.72 | 0.0271 | 0.0794 | 0.1587 | 0.0000 | 2.00 |
| 75 | 5.82 | 0.0113 | 0.0346 | 0.0696 | 0.0000 | 4.60 |
| 76 | 6.06 | 0.0275 | 0.0794 | 0.1586 | 0.0000 | 2.00 |
| 77 | 6.14 | 0.0297 | 0.0843 | 0.1680 | 0.0000 | 1.89 |
| 78 | 6.31 | 0.0443 | 0.1195 | 0.2365 | 0.0000 | 1.33 |
| 79 | 6.42 | 0.0184 | 0.0516 | 0.1028 | 0.0000 | 3.08 |
| 80 | 6.77 | 0.0709 | 0.1909 | 0.3774 | 0.0001 | 0.833 |
| 81 | 6.96 | 0.0385 | 0.1015 | 0.2004 | 0.0000 | 1.57 |
| 82 | 7.16 | 0.0188 | 0.0525 | 0.1045 | 0.0000 | 3.03 |
| 83 | 7.22 | 0.0254 | 0.0668 | 0.1319 | 0.0000 | 2.38 |
| 84 | 7.23 | 0.0221 | 0.0582 | 0.1150 | 0.0000 | 2.73 |
| 85 | 7.30 | 0.0225 | 0.0589 | 0.1163 | 0.0000 | 2.70 |
| 86 | 7.33 | 0.0291 | 0.0764 | 0.1508 | 0.0000 | 2.08 |
| 87 | 7.53 | 0.0235 | 0.0622 | 0.1229 | 0.0000 | 2.56 |
| 88 | 7.58 | 0.0293 | 0.0767 | 0.1513 | 0.0000 | 2.08 |
| 89 | 7.64 | 0.0319 | 0.0844 | 0.1667 | 0.0000 | 1.89 |
| 90 | 7.74 | 0.0367 | 0.0928 | 0.1823 | 0.0000 | 1.71 |
| 91 | 7.76 | 0.0202 | 0.0533 | 0.1053 | 0.0001 | 2.98 |
| 92 | 7.86 | 0.0293 | 0.0746 | 0.1466 | 0.0000 | 2.13 |
| 93 | 7.90 | 0.0410 | 0.1027 | 0.2014 | 0.0000 | 1.55 |
| 94 | 8.01 | 0.0229 | 0.0581 | 0.1143 | 0.0000 | 2.74 |
| 95 | 8.09 | 0.0303 | 0.0757 | 0.1485 | 0.0000 | 2.10 |
| 96 | 8.11 | 0.0295 | 0.0735 | 0.1441 | 0.0000 | 2.17 |
| 97 | 8.24 | 0.0413 | 0.1018 | 0.1994 | 0.0000 | 1.56 |
| 98 | 8.33 | 0.0423 | 0.1031 | 0.2016 | 0.0000 | 1.54 |
| 99 | 8.42 | 0.0277 | 0.0683 | 0.1337 | 0.0000 | 2.33 |
| 100 | 8.43 | 0.0272 | 0.0674 | 0.1320 | 0.0000 | 2.36 |
| 101 | 8.49 | 0.0302 | 0.0745 | 0.1459 | 0.0000 | 2.14 |
| 102 | 8.61 | 0.0249 | 0.0608 | 0.1188 | 0.0000 | 2.62 |
| 103 | 8.91 | 0.0245 | 0.0598 | 0.1168 | 0.0000 | 2.66 |
| 104 | 9.17 | 0.0316 | 0.0759 | 0.1480 | 0.0000 | 2.10 |
| 105 | 9.85 | 0.0241 | 0.0559 | 0.1084 | 0.0000 | 2.85 |
| 106 | 10.01 | 0.0250 | 0.0578 | 0.1119 | 0.0000 | 2.75 |
| 107 | 10.37 | 0.0412 | 0.0937 | 0.1811 | 0.0000 | 1.70 |
| 108 | 10.62 | 0.0311 | 0.0703 | 0.1357 | 0.0000 | 2.26 |

Over the whole mesh at 300 K, with the branches numbered by frequency and the means weighted by heat capacity:

| Branch | Mean THz | Heat capacity (kJ/(m³ K)) | Mean speed (km/s) | Mean width (THz) | Particle conductivity (mW/(m K)) |
| --- | --- | --- | --- | --- | --- |
| 1 | 0.83 | 23.7 | 0.774 | 0.0404 | 72.6 |
| 2 | 0.99 | 23.7 | 0.790 | 0.1202 | 122.9 |
| 3 | 1.14 | 23.7 | 0.568 | 0.0646 | 50.4 |
| 4 | 1.25 | 23.9 | 0.642 | 0.0755 | 33.1 |
| 5 | 1.46 | 23.9 | 0.620 | 0.0313 | 34.5 |
| 6 | 1.60 | 23.8 | 0.509 | 0.0558 | 15.7 |
| 7 | 1.70 | 23.8 | 0.577 | 0.0528 | 30.4 |
| 8 | 1.82 | 23.8 | 0.426 | 0.0393 | 8.5 |
| 9 | 1.92 | 23.8 | 0.562 | 0.0375 | 13.5 |
| 10 | 1.99 | 23.8 | 0.478 | 0.0482 | 8.6 |
| 11 | 2.06 | 23.7 | 0.519 | 0.0824 | 11.0 |
| 12 | 2.13 | 23.7 | 0.420 | 0.0825 | 7.6 |
| 13 | 2.21 | 23.7 | 0.392 | 0.0631 | 5.5 |
| 14 | 2.27 | 23.7 | 0.423 | 0.1102 | 5.3 |
| 15 | 2.34 | 23.7 | 0.343 | 0.0583 | 4.2 |
| 16 | 2.40 | 23.7 | 0.380 | 0.0631 | 4.6 |
| 17 | 2.46 | 23.7 | 0.299 | 0.0632 | 2.9 |
| 18 | 2.53 | 23.6 | 0.340 | 0.0481 | 4.8 |
| 19 | 2.58 | 23.6 | 0.294 | 0.0445 | 3.1 |
| 20 | 2.63 | 23.6 | 0.304 | 0.0474 | 3.2 |
| 21 | 2.72 | 23.6 | 0.354 | 0.0382 | 8.3 |
| 22 | 2.79 | 23.6 | 0.369 | 0.0320 | 9.2 |
| 23 | 2.84 | 23.6 | 0.425 | 0.0351 | 17.1 |
| 24 | 2.91 | 23.5 | 0.206 | 0.0377 | 2.3 |
| 25 | 2.95 | 23.5 | 0.234 | 0.0370 | 3.5 |
| 26 | 3.00 | 23.5 | 0.180 | 0.0330 | 1.5 |
| 27 | 3.06 | 23.5 | 0.218 | 0.0331 | 3.0 |
| 28 | 3.11 | 23.5 | 0.153 | 0.0316 | 1.2 |
| 29 | 3.15 | 23.5 | 0.161 | 0.0330 | 1.2 |
| 30 | 3.19 | 23.5 | 0.204 | 0.0315 | 3.0 |
| 31 | 3.22 | 23.4 | 0.174 | 0.0329 | 1.5 |
| 32 | 3.26 | 23.4 | 0.190 | 0.0376 | 1.8 |
| 33 | 3.30 | 23.4 | 0.217 | 0.0330 | 2.5 |
| 34 | 3.34 | 23.4 | 0.165 | 0.0317 | 1.4 |
| 35 | 3.37 | 23.4 | 0.174 | 0.0347 | 1.5 |
| 36 | 3.41 | 23.4 | 0.197 | 0.0341 | 2.5 |
| 37 | 3.44 | 23.4 | 0.132 | 0.0365 | 0.9 |
| 38 | 3.49 | 23.4 | 0.151 | 0.0365 | 1.0 |
| 39 | 3.54 | 23.3 | 0.132 | 0.0332 | 0.8 |
| 40 | 3.57 | 23.3 | 0.149 | 0.0311 | 1.4 |
| 41 | 3.61 | 23.3 | 0.146 | 0.0345 | 1.4 |
| 42 | 3.66 | 23.3 | 0.163 | 0.0341 | 1.1 |
| 43 | 3.72 | 23.3 | 0.108 | 0.0322 | 0.6 |
| 44 | 3.78 | 23.2 | 0.168 | 0.0301 | 1.4 |
| 45 | 3.82 | 23.2 | 0.118 | 0.0299 | 0.9 |
| 46 | 3.86 | 23.2 | 0.138 | 0.0324 | 1.0 |
| 47 | 3.91 | 23.2 | 0.147 | 0.0333 | 1.2 |
| 48 | 3.97 | 23.2 | 0.124 | 0.0301 | 0.9 |
| 49 | 4.04 | 23.1 | 0.189 | 0.0301 | 2.0 |
| 50 | 4.10 | 23.1 | 0.151 | 0.0311 | 1.3 |
| 51 | 4.16 | 23.1 | 0.113 | 0.0344 | 0.7 |
| 52 | 4.26 | 23.1 | 0.190 | 0.0367 | 1.9 |
| 53 | 4.32 | 23.0 | 0.155 | 0.0400 | 0.9 |
| 54 | 4.38 | 23.0 | 0.293 | 0.0398 | 3.4 |
| 55 | 4.44 | 23.0 | 0.388 | 0.0440 | 5.5 |
| 56 | 4.51 | 22.9 | 0.367 | 0.0433 | 5.9 |
| 57 | 4.58 | 22.9 | 0.310 | 0.0529 | 3.8 |
| 58 | 4.63 | 22.9 | 0.340 | 0.0491 | 5.1 |
| 59 | 4.70 | 22.9 | 0.359 | 0.0423 | 5.3 |
| 60 | 4.74 | 22.8 | 0.367 | 0.0428 | 4.8 |
| 61 | 4.80 | 22.8 | 0.350 | 0.0403 | 6.1 |
| 62 | 4.87 | 22.8 | 0.437 | 0.0411 | 8.2 |
| 63 | 4.92 | 22.8 | 0.419 | 0.0416 | 7.6 |
| 64 | 4.99 | 22.7 | 0.286 | 0.0409 | 4.0 |
| 65 | 5.05 | 22.7 | 0.341 | 0.0476 | 3.8 |
| 66 | 5.11 | 22.7 | 0.578 | 0.0466 | 12.4 |
| 67 | 5.23 | 22.6 | 0.640 | 0.0689 | 14.4 |
| 68 | 5.35 | 22.6 | 0.662 | 0.0717 | 19.8 |
| 69 | 5.43 | 22.5 | 0.836 | 0.0759 | 24.1 |
| 70 | 5.53 | 22.5 | 0.363 | 0.0809 | 9.4 |
| 71 | 5.60 | 22.4 | 0.697 | 0.0578 | 20.5 |
| 72 | 5.78 | 22.3 | 0.784 | 0.0620 | 21.7 |
| 73 | 5.86 | 22.3 | 0.546 | 0.0926 | 22.6 |
| 74 | 5.96 | 22.2 | 0.612 | 0.0609 | 13.7 |
| 75 | 6.07 | 22.2 | 0.920 | 0.0499 | 35.8 |
| 76 | 6.23 | 22.1 | 0.522 | 0.0717 | 8.0 |
| 77 | 6.34 | 22.0 | 1.032 | 0.0662 | 41.5 |
| 78 | 6.45 | 21.9 | 0.972 | 0.0791 | 36.2 |
| 79 | 6.57 | 21.9 | 1.138 | 0.0709 | 35.0 |
| 80 | 6.71 | 21.8 | 1.097 | 0.0937 | 35.1 |
| 81 | 6.85 | 21.7 | 1.078 | 0.0765 | 35.9 |
| 82 | 6.97 | 21.6 | 0.881 | 0.0844 | 18.8 |
| 83 | 7.08 | 21.6 | 1.004 | 0.0727 | 29.0 |
| 84 | 7.19 | 21.5 | 0.481 | 0.0717 | 7.2 |
| 85 | 7.26 | 21.4 | 0.349 | 0.0704 | 3.4 |
| 86 | 7.32 | 21.4 | 0.293 | 0.0708 | 2.1 |
| 87 | 7.39 | 21.4 | 0.301 | 0.0652 | 2.8 |
| 88 | 7.46 | 21.3 | 0.510 | 0.0664 | 7.2 |
| 89 | 7.54 | 21.3 | 0.735 | 0.0704 | 13.6 |
| 90 | 7.60 | 21.2 | 0.789 | 0.0694 | 15.6 |
| 91 | 7.71 | 21.1 | 0.567 | 0.0742 | 8.3 |
| 92 | 7.80 | 21.1 | 0.545 | 0.0746 | 6.8 |
| 93 | 7.92 | 21.0 | 0.245 | 0.0852 | 1.6 |
| 94 | 8.13 | 20.8 | 0.238 | 0.0749 | 1.2 |
| 95 | 8.22 | 20.8 | 0.306 | 0.0790 | 2.6 |
| 96 | 8.30 | 20.7 | 0.419 | 0.0779 | 4.3 |
| 97 | 8.39 | 20.7 | 0.487 | 0.0688 | 5.1 |
| 98 | 8.46 | 20.6 | 0.449 | 0.0683 | 4.5 |
| 99 | 8.52 | 20.6 | 0.384 | 0.0681 | 3.0 |
| 100 | 8.59 | 20.5 | 0.322 | 0.0682 | 2.1 |
| 101 | 8.69 | 20.5 | 0.640 | 0.0648 | 11.7 |
| 102 | 8.84 | 20.3 | 0.667 | 0.0643 | 11.1 |
| 103 | 9.07 | 20.2 | 1.064 | 0.0608 | 26.9 |
| 104 | 9.31 | 20.0 | 1.359 | 0.0652 | 34.9 |
| 105 | 10.13 | 19.3 | 0.823 | 0.0550 | 15.2 |
| 106 | 10.33 | 19.2 | 0.924 | 0.0726 | 14.6 |
| 107 | 10.54 | 19.0 | 0.817 | 0.0851 | 11.6 |
| 108 | 10.71 | 18.9 | 0.773 | 0.0700 | 14.4 |

The heat capacity comes to 2.43 MJ/(m³ K), and the last column to 1.25 W/(m K). The mean mode moves at 0.44 km/s and has a width of 0.054 THz, against a mean spacing between branches of 10.90/108 = 0.10 THz. Weighted by the particle conductivity, the median speed is 1.48 km/s, the median lifetime 3.4 ps and the median mean free path 4.9 nm.

### The conductivity

Conductivities are in W/(m K). x, y and z are the Cartesian axes in which the conventional cell's unit vectors are a = (0.000, 0.142, −0.990), b = (1.000, 0.000, 0.000), c = (0.000, −1.000, 0.002).

| T (K) | xx | yy | zz | yz | xz | xy | Mean as particles | Mean between branches | Mean in total | Width ÷ frequency, capped at 100%, mean by heat capacity |
| --- | --- | --- | --- | --- | --- | --- | --- | --- | --- | --- |
| 50 | 5.015 | 5.484 | 1.629 | 0.150 | −0.080 | 0.098 | 4.008 | 0.034 | 4.042 | 0.3% |
| 100 | 4.151 | 3.589 | 0.744 | 0.067 | −0.033 | 0.036 | 2.698 | 0.130 | 2.828 | 0.5% |
| 150 | 3.593 | 2.945 | 0.511 | 0.042 | −0.020 | 0.023 | 2.141 | 0.209 | 2.350 | 0.8% |
| 200 | 3.105 | 2.520 | 0.408 | 0.031 | −0.015 | 0.017 | 1.748 | 0.263 | 2.011 | 1.0% |
| 300 | 2.429 | 1.989 | 0.318 | 0.020 | −0.009 | 0.010 | 1.252 | 0.327 | 1.579 | 1.5% |
| 400 | 2.018 | 1.680 | 0.282 | 0.015 | −0.007 | 0.007 | 0.965 | 0.361 | 1.327 | 2.0% |
| 500 | 1.749 | 1.481 | 0.264 | 0.011 | −0.005 | 0.005 | 0.783 | 0.382 | 1.165 | 2.4% |
| 600 | 1.561 | 1.342 | 0.256 | 0.009 | −0.004 | 0.004 | 0.657 | 0.396 | 1.053 | 2.9% |
| 750 | 1.364 | 1.197 | 0.251 | 0.007 | −0.003 | 0.003 | 0.529 | 0.408 | 0.937 | 3.7% |
| 900 | 1.227 | 1.096 | 0.252 | 0.006 | −0.003 | 0.002 | 0.442 | 0.416 | 0.858 | 4.4% |

At 300 K the principal values are 0.318, 1.99 and 2.43, and the terms between branches give 21% of the mean. From 300 to 600 K the mean goes as T to the power −0.58, where particles with a classical heat capacity would give −1. The value at 50 K hangs on few modes, and is the least sure.

With the heat capacity C, the mean conductivity gives the diffusivity κ/C, which sets how fast a change of temperature spreads, and the effusivity √(κC), which sets how much heat a surface takes up.

| T (K) | κ (W/(m K)) | C (MJ/(m³ K)) | Diffusivity (mm²/s) | Effusivity (W √s/(m² K)) |
| --- | --- | --- | --- | --- |
| 100 | 2.83 | 1.67 | 1.70 | 2170 |
| 300 | 1.58 | 2.43 | 0.649 | 1960 |
| 600 | 1.05 | 2.55 | 0.413 | 1640 |

### Which phonons carry it

| Frequency (THz) | Particle conductivity at 300 K (mW/(m K)) |
| --- | --- |
| 0.00 to 0.54 | 42.7 |
| 0.54 to 1.09 | 219.3 |
| 1.09 to 1.63 | 87.4 |
| 1.63 to 2.18 | 65.3 |
| 2.18 to 2.72 | 36.3 |
| 2.72 to 3.27 | 43.9 |
| 3.27 to 3.81 | 18.0 |
| 3.81 to 4.35 | 12.7 |
| 4.35 to 4.90 | 49.4 |
| 4.90 to 5.44 | 73.6 |
| 5.44 to 5.99 | 106.6 |
| 5.99 to 6.53 | 71.1 |
| 6.53 to 7.08 | 173.4 |
| 7.08 to 7.62 | 54.5 |
| 7.62 to 8.16 | 36.2 |
| 8.16 to 8.71 | 25.4 |
| 8.71 to 9.25 | 44.6 |
| 9.25 to 9.80 | 35.4 |
| 9.80 to 10.34 | 32.2 |
| 10.34 to 10.89 | 23.9 |

| Mean free path up to (nm) | Share of the particle conductivity |
| --- | --- |
| 0.48 | 0.5% |
| 0.96 | 3.2% |
| 1.9 | 13.3% |
| 3.9 | 37.0% |
| 7.7 | 68.1% |
| 15 | 81.7% |
| 31 | 87.9% |
| 62 | 92.7% |

Walls a distance L apart add a rate of about v/L to each mode. This is the mean conductivity with them, taking the terms between branches as unchanged, beside that of an isotopically pure crystal.

| T (K) | Large crystal | L = 10 nm | L = 30 nm | L = 100 nm | L = 1,000 nm | No isotopes |
| --- | --- | --- | --- | --- | --- | --- |
| 100 | 2.83 | 1.06 | 1.60 | 2.13 | 2.70 | 2.84 |
| 300 | 1.58 | 1.09 | 1.31 | 1.46 | 1.56 | 1.58 |
| 600 | 1.05 | 0.879 | 0.967 | 1.02 | 1.05 | 1.05 |

### Convergence

At 300 K, as means over directions in W/(m K):

| Run | Wave vectors | Range of the constants (Å) | As particles | Between branches | Total |
| --- | --- | --- | --- | --- | --- |
| Main | 135 | 5.18 | 1.252 | 0.327 | 1.579 |
| Coarser mesh | 56 | 5.18 | 1.085 | 0.347 | 1.432 |
| Coarser mesh and shorter range | 56 | 4.25 | 1.603 | 0.311 | 1.914 |

The runs' differences give an error bar on the mean at 300 K. Where the finer mesh gives more, what a mesh misses is taken to go as its spacing.

| Source | Arithmetic | Change (W/(m K)) |
| --- | --- | --- |
| Mesh, carried on to an endless one | (1.579 − 1.432)/(∛(135/56) − 1) | 0.431 |
| Range of the constants | 1.914 − 1.432 | 0.482 |

The root of the sum of their squares is 0.647 W/(m K).

A finite mesh misses the longest sound waves, and relaxation times treat collisions that keep the crystal momentum as if they resisted the flow. Both tend to make the value too low, and leaving out four-phonon scattering and defects makes it too high.

## The polymorph's values

| T (K) | Mean over directions (W/(m K)) | Share from coherence between branches | Spread among orderings |
| --- | --- | --- | --- |
| 100 | 2.36 | 6% | 0.17 |
| 200 | 1.73 | 16% | 0.098 |
| 300 | 1.39 | 25% | 0.066 |
| 600 | 0.966 | 43% | 0.030 |
| 900 | 0.802 | 54% | 0.019 |

At 300 K the mean is 1.4 ± 0.5 W/(m K). That bar is the mean's alone, and covers the mesh and the range of the third-order constants, but those constants weren't tested against DFT for ordering F3-1 or ordering F3-3. It doesn't cover the harmonic supercell's size, four-phonon scattering, the shift of frequencies with temperature or defects, which may matter more.

At 300 K ordering F3-1 conducts 2.04, 1.69 and 0.447 W/(m K) along its conventional axes a, b and c. Half of its particle part comes from mean free paths under 4.0 nm, and grains of 30 nm would bring the average over the orderings down to 1.17 W/(m K).

The error bar is the weighted mean of the orderings' own, which are 0.479 for ordering F3-1 and 0.647 for ordering F3-3. In ordering F3-1 a shorter range for the third-order constants changes the value by 26%, so it isn't converged in that range. This is the lattice's part alone. If it is a metal, as in the DFT that relaxed it, the electrons carry heat too and scatter the phonons, and both are left out. In ordering F3-3 a shorter range for the third-order constants changes the value by 34%, so it isn't converged in that range. For these phonons DFT's structure of ordering F3-1 was relaxed afresh in PET-OMat, which changed it by −2.0% in volume and up to 0.43 Å in an atom's place. The phonons are those of the result, which can differ from the search's structure too. The potential has no spins, so magnetic order, its heat capacity and its coupling to the lattice are left out. As relaxed in the potential, ordering F3-3 has only the symmetry P1 within the tolerance used, so tensors' entries that DFT's Cm forbids, and small differences between its equal sites, shouldn't be trusted. This potential isn't exactly invariant under rotation, so that need not be a real distortion. The values are for a perfect crystal, and assume that the phase survives at each temperature.




Further known sources of error: the mesh of k-points or wave vectors.